# Inelastic neutron scattering: SrMnAg2I8, polymorph F2

The nominal charges in SrMnAg2I8 are Sr +2, Mn +4, Ag +1 and I -1.

The phonons here are calculated in the learned interatomic potential that was used for the structure search.

A neutron that creates a phonon loses that phonon's energy, so the scattering at each momentum transfer Q maps the spectrum. For one mode of angular frequency ω and eigenvector e, the strength is |Σ b·exp(−Q·U·Q/2)·(Q·e)/√m|²·(n + 1)·ħ/(2ω). Σ runs over the primitive cell's N atoms, b is the natural element's coherent scattering length in pymatgen's table, U the atom's mean square displacement, m its mass and n the mode's occupation. The dynamical matrix is taken at Q with the atoms' positions in its phases, so e already holds the phase factor through which the atoms interfere. S(Q, E) is the sum of the strengths in an energy bin, averaged over the directions of Q, and divided by N and by the bin's width. Modes under 0.1 THz are left out.

Polymorph F2's values are those of ordering F2-1 (P1, 24 atoms) alone. It stands for 100% of the weight at 300 K, which is its own and that of any other orderings that weren't calculated and are assigned to it. It is periodic, so disorder among the sites isn't included.

## Polymorph F2

The phonons are the learned potential's, from a supercell of 192 atoms. In each of 40 shells of Q, 0.25 1/Å thick, 100 vectors were drawn at random. The table gives S(Q, E) in thousandths of fm² per meV and atom, averaged over ranges of Q in 1/Å. Empty rows are skipped. Below the optical modes the scattering comes from few of the vectors, and is the least sure. Warming fills the low modes, but its thermal factor also weakens every one-phonon line, so the warm spectrum can lie under the cold one at high energies.

| Energy (meV) | 20 K, Q 0 to 2 | 20 K, Q 2 to 4 | 20 K, Q 4 to 6 | 20 K, Q 6 to 8 | 20 K, Q 8 to 10 | 300 K, Q 2 to 10 |
| --- | --- | --- | --- | --- | --- | --- |
| 0.0 to 0.6 | 3.8 | 31.5 | 97.9 | 235.9 | 143.3 | 370.4 |
| 0.6 to 1.2 | 11.0 | 78.7 | 207.5 | 287.7 | 503.1 | 637.2 |
| 1.2 to 1.9 | 12.0 | 134.3 | 333.0 | 527.9 | 710.1 | 735.9 |
| 1.9 to 2.5 | 9.5 | 66.1 | 168.1 | 331.8 | 451.5 | 497.7 |
| 2.5 to 3.1 | 10.6 | 98.9 | 251.0 | 437.3 | 623.9 | 563.9 |
| 3.1 to 3.7 | 14.7 | 137.6 | 344.1 | 591.8 | 825.3 | 669.2 |
| 3.7 to 4.4 | 10.5 | 106.0 | 266.4 | 470.8 | 698.4 | 551.6 |
| 4.4 to 5.0 | 8.7 | 85.8 | 208.9 | 385.8 | 567.5 | 428.1 |
| 5.0 to 5.6 | 8.3 | 74.3 | 188.4 | 334.7 | 484.4 | 363.8 |
| 5.6 to 6.2 | 6.4 | 47.4 | 119.7 | 225.9 | 334.4 | 236.8 |
| 6.2 to 6.9 | 6.6 | 43.3 | 115.7 | 204.3 | 286.7 | 192.3 |
| 6.9 to 7.5 | 7.0 | 49.9 | 123.1 | 213.5 | 325.1 | 191.3 |
| 7.5 to 8.1 | 6.0 | 41.1 | 111.0 | 200.4 | 303.7 | 177.6 |
| 8.1 to 8.7 | 6.4 | 40.8 | 99.7 | 192.4 | 278.7 | 159.0 |
| 8.7 to 9.4 | 5.7 | 34.1 | 93.3 | 157.3 | 235.5 | 127.8 |
| 9.4 to 10.0 | 4.6 | 30.5 | 78.6 | 136.4 | 206.3 | 104.4 |
| 10.0 to 10.6 | 3.4 | 23.5 | 57.8 | 106.7 | 150.4 | 75.8 |
| 10.6 to 11.2 | 4.3 | 25.9 | 67.4 | 115.3 | 165.2 | 73.0 |
| 11.2 to 11.9 | 3.7 | 22.3 | 54.6 | 99.7 | 149.4 | 60.3 |
| 11.9 to 12.5 | 4.0 | 23.8 | 63.6 | 115.5 | 160.9 | 68.3 |
| 12.5 to 13.1 | 4.0 | 24.5 | 65.0 | 112.3 | 168.6 | 66.3 |
| 13.1 to 13.7 | 3.1 | 17.7 | 48.3 | 88.4 | 120.8 | 46.3 |
| 13.7 to 14.4 | 3.6 | 20.9 | 53.5 | 95.3 | 135.5 | 53.5 |
| 14.4 to 15.0 | 3.5 | 19.3 | 47.7 | 88.8 | 137.9 | 48.0 |
| 15.0 to 15.6 | 3.4 | 18.9 | 50.3 | 87.3 | 130.8 | 47.1 |
| 15.6 to 16.2 | 2.9 | 13.0 | 37.8 | 65.8 | 101.2 | 35.4 |
| 16.2 to 16.9 | 1.3 | 10.0 | 24.7 | 42.9 | 64.9 | 24.1 |
| 16.9 to 17.5 | 1.6 | 10.6 | 25.8 | 46.7 | 70.8 | 23.8 |
| 17.5 to 18.1 | 2.8 | 14.7 | 36.1 | 66.7 | 97.0 | 30.1 |
| 18.1 to 18.7 | 2.2 | 12.2 | 28.9 | 51.9 | 75.0 | 23.3 |
| 18.7 to 19.4 | 0.1 | 0.6 | 0.8 | 2.9 | 4.0 | 0.9 |
| 19.4 to 20.0 | 0.9 | 4.4 | 11.3 | 18.8 | 29.2 | 5.8 |
| 20.0 to 20.6 | 0.1 | 0.3 | 0.8 | 1.9 | 2.7 | 0.5 |
| 21.9 to 22.5 | 0.2 | 3.2 | 9.2 | 14.0 | 21.3 | 7.2 |
| 22.5 to 23.1 | 0.1 | 1.6 | 3.4 | 7.1 | 11.0 | 3.3 |
| 23.1 to 23.7 | 0.2 | 3.1 | 8.8 | 13.3 | 20.6 | 6.5 |
| 23.7 to 24.4 | 0.1 | 1.4 | 3.1 | 6.7 | 10.7 | 2.9 |

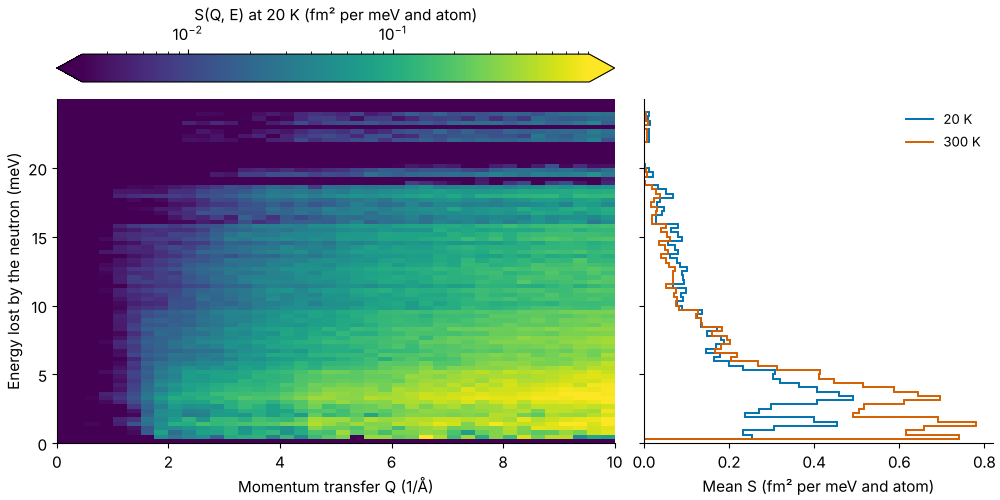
The coherent one-phonon scattering by a powder of F2 at 20 K (left, on a logarithmic scale), and its mean over Q from 2 to 10 1/Å at two temperatures (right). The speckle comes from sampling 100 vectors in each shell of Q.

These are the peaks of the mean spectrum at 20 K. A peak is a bin, 0.31 meV wide, that stands over three combined standard errors above the dip between it and any higher one. The search starts after the first bin that lies wholly above 0.1 THz, and at most the ten highest are listed.

| Energy (meV) | THz | S (fm² per meV and atom) | Standard error of S over ten batches of directions |
| --- | --- | --- | --- |
| 1.4 | 0.34 | 0.4540 | ±0.0269 |
| 3.3 | 0.79 | 0.4916 | ±0.0077 |
| 6.4 | 1.55 | 0.1794 | ±0.0034 |
| 7.3 | 1.78 | 0.1875 | ±0.0022 |
| 8.3 | 2.00 | 0.1719 | ±0.0032 |
| 11.1 | 2.68 | 0.0988 | ±0.0017 |
| 12.7 | 3.06 | 0.1007 | ±0.0017 |
| 13.9 | 3.36 | 0.0807 | ±0.0018 |
| 14.8 | 3.59 | 0.0903 | ±0.0016 |
| 15.8 | 3.82 | 0.0805 | ±0.0015 |

## Limits

As a test, six supercells were drawn from the harmonic phonons' own distribution of displacements, with zero-point motion. This is the rms force that the harmonic constants miss in them, as a share of the whole, at the first of 100, 300 and 600 K where it passes 40%. A large share need not shift an element's mean frequency much.

| T (K) | All atoms of F2 | Mn | Sr | Ag | I |
| --- | --- | --- | --- | --- | --- |
| 100 | 30% | 25% | 19% | 45% | 28% |
| 300 | 48% | 40% | 33% | 67% | 43% |

The bars cover the sampling alone. Incoherent scattering, absorption, scattering by several phonons and the modes' widths are left out, as is which Q and E an instrument can reach. With the force constants interpolated between the supercell's own wave vectors, F2 has imaginary modes down to 0.28i THz, which are left out of any sum that meets them. At q = (0, 0, 1/2) in the conventional cell's reciprocal axes, interpolation gives 0.28i THz, and a supercell that holds that wave vector gives 0.23 THz. So that mode is an artefact of the interpolation. In F2 48% of the rms force at 300 K isn't harmonic, so its values at that temperature and above are rough. For Ag in F2 45% of the rms force isn't harmonic at 100 K, so that element's motion is rough from there. No separate long-range electric term is added to the phonons, so the splitting of longitudinal from transverse optical modes is missing at Γ and rough near it. The potential has no spins, and magnetic scattering is left out.
